# The search for the structures of KH2Pb2AuO4

The nominal charges in KH2Pb2AuO4 are K +1, H +1, Pb +2, Au +1 and O -2. A search relaxed 32121 starts, in cells of up to 60 atoms, and found 2802 distinct states, numbered from the lowest. These energies come from a learned interatomic potential, not from DFT, and are for static structures at zero pressure. They are in meV per atom above the lowest state. A structure is given by its space group, its conventional cell in Å and degrees, and one atom of each site, with its Wyckoff position and fractional coordinates. Wave vectors and meshes refer to the primitive cell that was calculated, which isn't always the one printed. An atom's neighbours are those within 1.2 times the distance of its nearest, with each distance scaled by the two atoms' covalent radii, and any within the sum of those radii.

## The course of the search

Of the states, 25 lie within 5 meV/atom of the lowest, 130 within 10, 592 within 25, 1317 within 50 and 2558 within 100. After the first search, 3 more lineages each began from starts of their own, and then all were merged. Before the merger the first search ended at +7.3 meV/atom, and the others at 0.0, +5.4 and 0.0. No start reached the lowest state directly: it came from changing or reordering another. Within 50 meV/atom of it, starts reached 1309 states, 884 of them only once and 89 twice. By the Chao1 estimate about 4337 more in that range were missed.

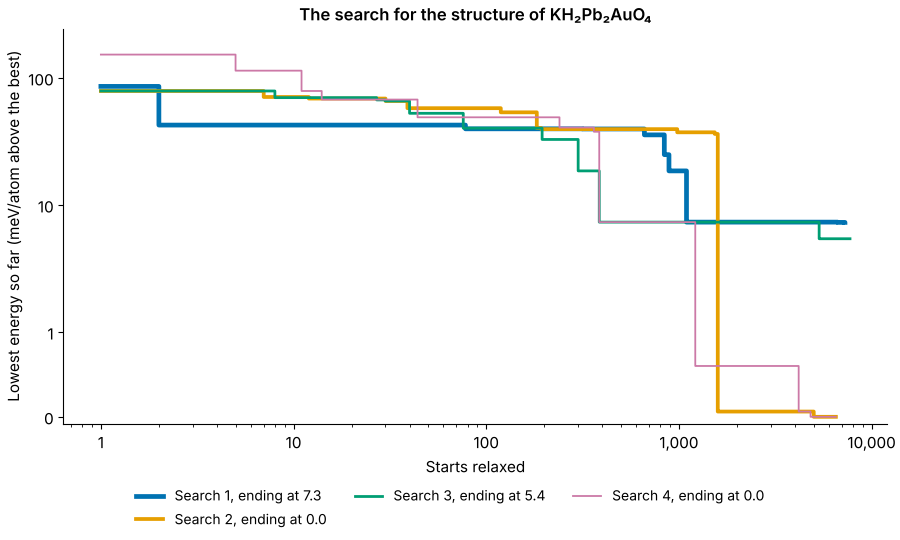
The lowest energy against the number of starts in 4 independent searches, which ended at 7.3, 0.0, 5.4 and 0.0 meV/atom above the lowest state. They were then merged, and 3,960 more starts, not shown, found nothing lower. The energy axis is linear up to 1 meV/atom and logarithmic above.

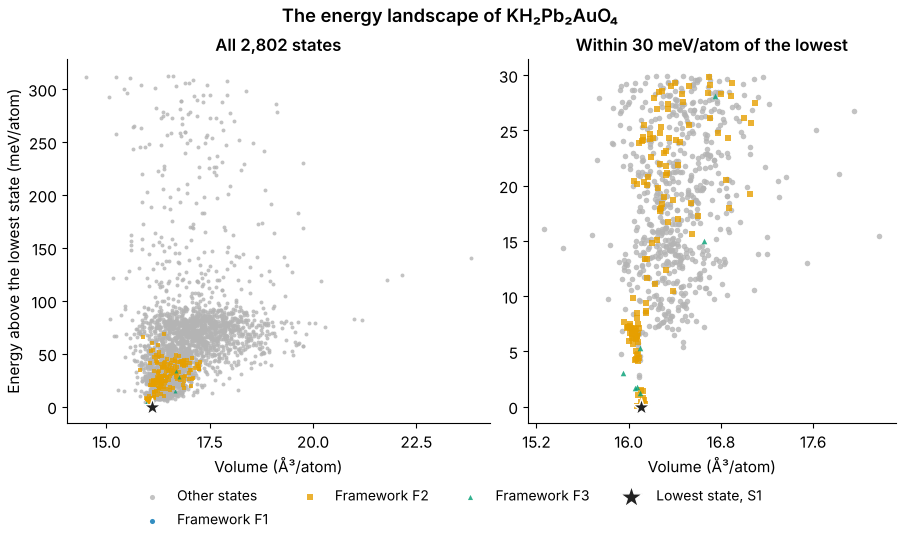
The energy and volume of the 2,802 states that the search relaxed fully, of which 754 lie within 30 meV/atom of the lowest. The lowest, S1, has space group Pc and 16.11 Å³/atom. Only the lower starts were followed to the end, so high states are under-counted. A framework's colour marks any state that loosely matches its geometry, in a cell of any size.

## The low-lying structures

S1, with 40 atoms in the cell that was calculated:
Pc; a 8.281, b 5.124, c 16.772, α 90.0, β 115.1, γ 90.0
K 2a 0.762 0.039 0.842
K 2a 0.740 0.538 0.659
H 2a 0.722 0.822 0.999
H 2a 0.665 0.032 0.612
H 2a 0.835 0.534 0.889
H 2a 0.764 0.677 0.496
Pb 2a 0.343 0.033 0.602
Pb 2a 0.079 0.024 0.722
Pb 2a 0.158 0.532 0.898
Pb 2a 0.420 0.524 0.778
Au 2a 0.422 0.040 0.932
Au 2a 0.076 0.549 0.568
O 2a 0.144 0.599 0.764
O 2a 0.156 0.097 0.864
O 2a 0.355 0.099 0.737
O 2a 0.344 0.597 0.636
O 2a 0.640 0.041 0.664
O 2a 0.813 0.498 0.997
O 2a 0.861 0.543 0.837
O 2a 0.686 0.999 0.504
K has 6 O at 2.68–3.15 Å; H has 1 O at 0.98 Å; Pb has 3 O at 2.21–2.31 Å; Au has 2 O at 2.01–2.03 Å.
Volume 16.11 Å³/atom. Energy 0.0 meV/atom.
By those neighbours, the K polyhedra share corners and edges with one another and form chains; no two H share an anion; the Pb polyhedra share corners with one another and form chains; no two Au share an anion. All the bonds between cations and anions together form sheets.

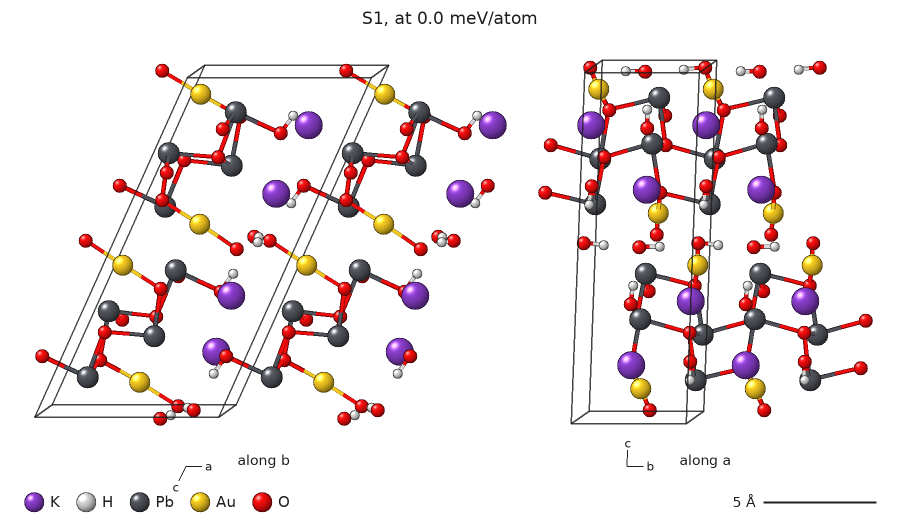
S1, at 0.0 meV/atom, seen along b (left) and along a (right), with its conventional cell outlined. The bonds of K are left out.

S2, with 20 atoms in the cell that was calculated:
P1; a 5.142, b 8.230, c 8.393, α 64.8, β 90.0, γ 90.0
K 0.467 0.762 0.317
K 0.967 0.738 0.683
H 0.241 0.721 0.004
H 0.460 0.666 0.777
H 0.741 0.779 0.996
H 0.961 0.834 0.223
Pb 0.461 0.341 0.797
Pb 0.454 0.079 0.556
Pb 0.962 0.159 0.203
Pb 0.954 0.421 0.444
Au 0.466 0.424 0.138
Au 0.965 0.076 0.862
O 0.030 0.144 0.473
O 0.529 0.156 0.273
O 0.530 0.356 0.527
O 0.028 0.344 0.727
O 0.470 0.640 0.674
O 0.922 0.811 0.005
O 0.971 0.860 0.326
O 0.422 0.689 0.995
K has 6 O at 2.69–3.12 Å; H has 1 O at 0.98 Å; Pb has 3 O at 2.21–2.30 Å; Au has 2 O at 2.01–2.03 Å.
Volume 16.07 Å³/atom. Energy +0.1 meV/atom.
By those neighbours, the K polyhedra share corners and edges with one another and form chains; no two H share an anion; the Pb polyhedra share corners with one another and form chains; no two Au share an anion. All the bonds between cations and anions together form sheets.

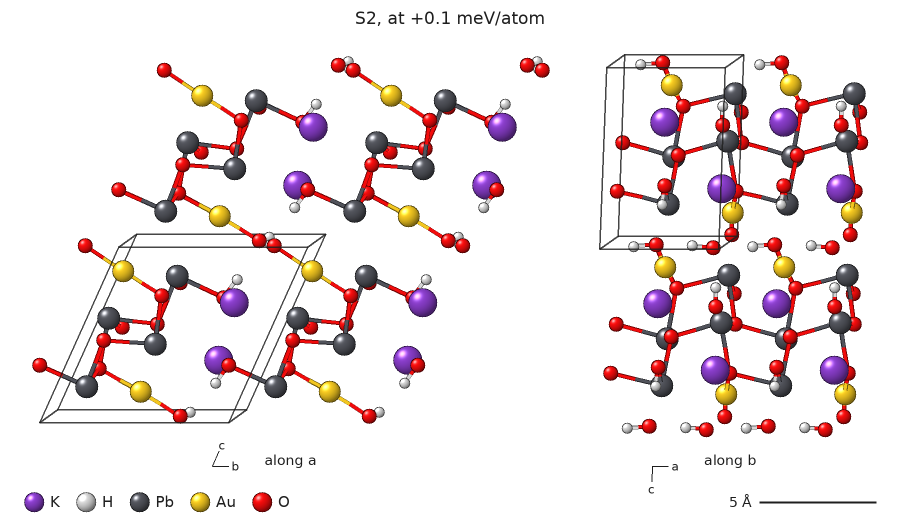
S2, at +0.1 meV/atom, seen along a (left) and along b (right), with its conventional cell outlined. The bonds of K are left out.

S3, with 40 atoms in the cell that was calculated:
P1; a 5.109, b 8.960, c 14.081, α 89.2, β 89.9, γ 89.9
K 0.247 0.657 0.164
K 0.745 0.348 0.837
K 0.228 0.156 0.664
K 0.727 0.849 0.337
H 0.248 0.432 0.847
H 0.940 0.488 0.014
H 0.441 0.516 0.988
H 0.749 0.572 0.155
H 0.223 0.935 0.346
H 0.890 0.998 0.512
H 0.390 0.006 0.490
H 0.724 0.069 0.656
Pb 0.746 0.890 0.059
Pb 0.246 0.115 0.943
Pb 0.242 0.604 0.696
Pb 0.744 0.401 0.306
Pb 0.729 0.389 0.558
Pb 0.229 0.616 0.443
Pb 0.233 0.106 0.195
Pb 0.734 0.899 0.807
Au 0.224 0.733 0.907
Au 0.724 0.272 0.095
Au 0.260 0.235 0.406
Au 0.759 0.769 0.596
O 0.246 0.394 0.782
O 0.759 0.475 0.035
O 0.259 0.530 0.967
O 0.747 0.611 0.220
O 0.305 0.464 0.567
O 0.805 0.541 0.435
O 0.304 0.437 0.340
O 0.803 0.567 0.662
O 0.225 0.896 0.282
O 0.716 0.972 0.536
O 0.216 0.033 0.466
O 0.726 0.109 0.720
O 0.171 0.964 0.067
O 0.671 0.040 0.935
O 0.172 0.934 0.841
O 0.671 0.071 0.161
K has 6 O at 2.70–3.17 Å; H has 1 O at 0.98 Å; Pb has 3 O at 2.22–2.32 Å; Au has 2 O at 2.01–2.03 Å.
Volume 16.11 Å³/atom. Energy +0.2 meV/atom.
By those neighbours, the K polyhedra share corners and edges with one another and form chains; no two H share an anion; the Pb polyhedra share corners with one another and form chains; no two Au share an anion. All the bonds between cations and anions together form sheets.

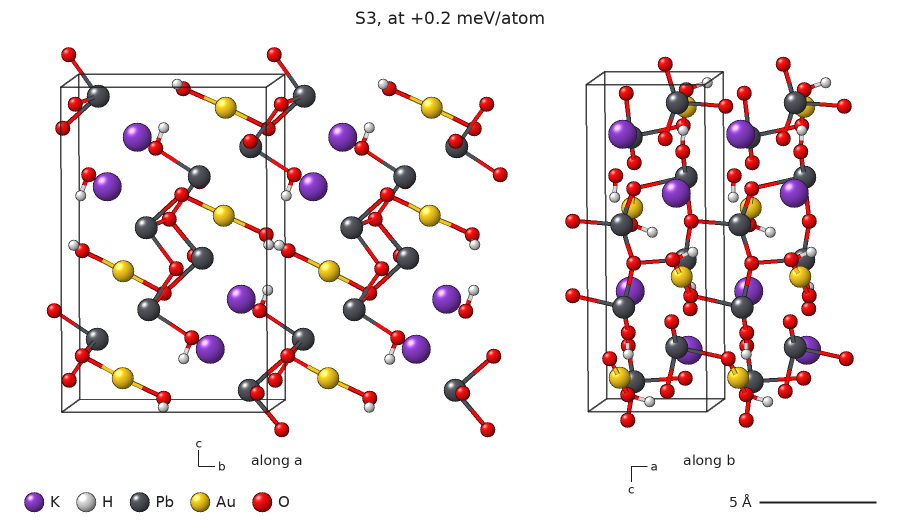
S3, at +0.2 meV/atom, seen along a (left) and along b (right), with its conventional cell outlined. The bonds of K are left out.

S4, with 40 atoms in the cell that was calculated:
P21/c; a 9.000, b 5.092, c 16.650, α 90.0, β 122.2, γ 90.0
K 4e 0.818 0.239 0.913
H 4e 0.277 0.238 0.595
H 4e 0.495 0.416 0.739
Pb 4e 0.945 0.745 0.808
Pb 4e 0.297 0.240 0.445
Au 4e 0.637 0.279 0.655
O 4e 0.173 0.237 0.531
O 4e 0.504 0.741 0.785
O 4e 0.028 0.180 0.316
O 4e 0.772 0.182 0.089
K has 6 O at 2.69–3.19 Å; H has 1 O at 0.98 Å; Pb has 3 O at 2.22–2.32 Å; Au has 2 O at 2.01–2.03 Å.
Volume 16.14 Å³/atom. Energy +0.3 meV/atom.
By those neighbours, the K polyhedra share corners and edges with one another and form chains; no two H share an anion; the Pb polyhedra share corners with one another and form chains; no two Au share an anion. All the bonds between cations and anions together form sheets.

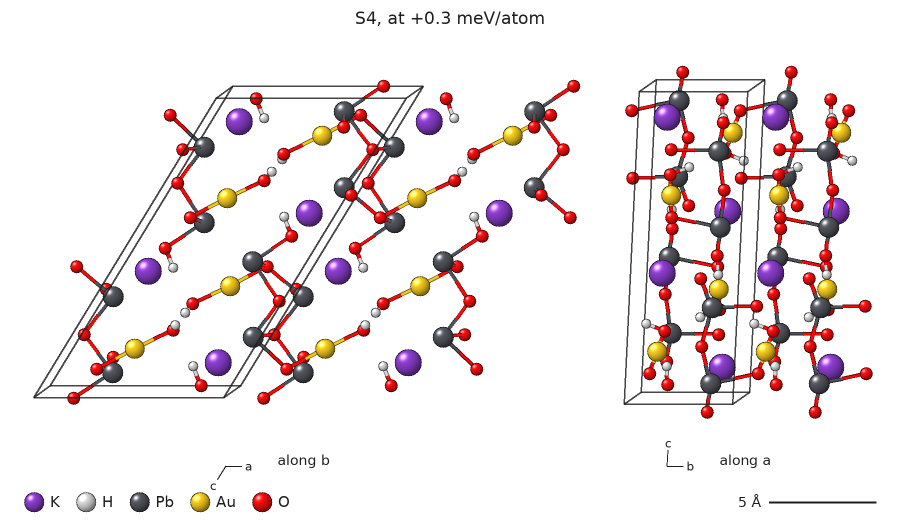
S4, at +0.3 meV/atom, seen along b (left) and along a (right), with its conventional cell outlined. The bonds of K are left out.

S5, with 40 atoms in the cell that was calculated:
P1; a 5.097, b 8.311, c 15.252, α 94.3, β 90.1, γ 90.0
K 0.759 0.576 0.092
K 0.261 0.911 0.408
K 0.762 0.076 0.592
K 0.258 0.411 0.909
H 0.766 0.942 0.362
H 0.479 0.716 0.252
H 0.979 0.770 0.249
H 0.265 0.545 0.139
H 0.767 0.444 0.863
H 0.134 0.226 0.745
H 0.634 0.261 0.756
H 0.270 0.043 0.638
Pb 0.270 0.851 0.028
Pb 0.773 0.636 0.473
Pb 0.764 0.254 0.352
Pb 0.263 0.233 0.149
Pb 0.273 0.350 0.528
Pb 0.770 0.137 0.973
Pb 0.761 0.755 0.853
Pb 0.265 0.733 0.648
Au 0.758 0.000 0.182
Au 0.259 0.487 0.319
Au 0.756 0.502 0.683
Au 0.253 0.985 0.818
O 0.758 0.020 0.414
O 0.298 0.678 0.247
O 0.798 0.809 0.254
O 0.256 0.467 0.087
O 0.700 0.375 0.487
O 0.198 0.112 0.014
O 0.701 0.199 0.115
O 0.202 0.288 0.386
O 0.756 0.521 0.915
O 0.306 0.174 0.746
O 0.807 0.313 0.756
O 0.260 0.966 0.586
O 0.698 0.876 0.987
O 0.201 0.611 0.514
O 0.704 0.700 0.614
O 0.199 0.787 0.887
K has 6 O at 2.69–3.19 Å; H has 1 O at 0.98 Å; Pb has 3 O at 2.21–2.31 Å; Au has 2 O at 2.01–2.03 Å.
Volume 16.11 Å³/atom. Energy +0.4 meV/atom.
By those neighbours, the K polyhedra share corners and edges with one another and form chains; no two H share an anion; the Pb polyhedra share corners with one another and form chains; no two Au share an anion. All the bonds between cations and anions together form sheets.

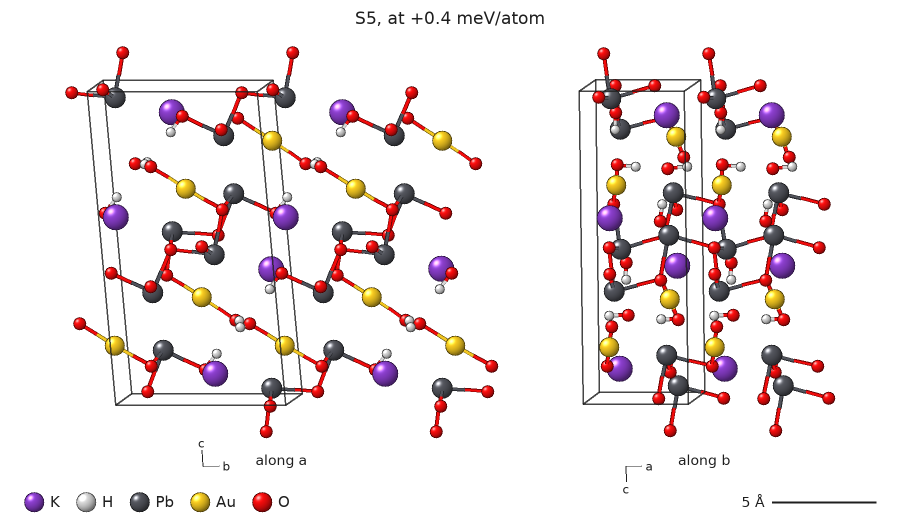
S5, at +0.4 meV/atom, seen along a (left) and along b (right), with its conventional cell outlined. The bonds of K are left out.

S6, with 20 atoms in the cell that was calculated:
P21; a 8.380, b 5.061, c 8.412, α 90.0, β 115.2, γ 90.0
K 2a 0.492 0.266 0.816
H 2a 0.590 0.274 0.274
H 2a 0.487 0.639 0.511
Pb 2a 0.831 0.776 0.945
Pb 2a 0.909 0.267 0.297
Au 2a 0.825 0.260 0.635
O 2a 0.616 0.264 0.171
O 2a 0.435 0.812 0.511
O 2a 0.898 0.207 0.028
O 2a 0.089 0.209 0.772
K has 5 O at 2.69–3.10 Å; H has 1 O at 0.98 Å; Pb has 3 O at 2.21–2.31 Å; Au has 2 O at 2.01–2.03 Å.
Volume 16.14 Å³/atom. Energy +0.6 meV/atom.
By those neighbours, the K polyhedra share corners and edges with one another and form chains; no two H share an anion; the Pb polyhedra share corners with one another and form chains; no two Au share an anion. All the bonds between cations and anions together form sheets.

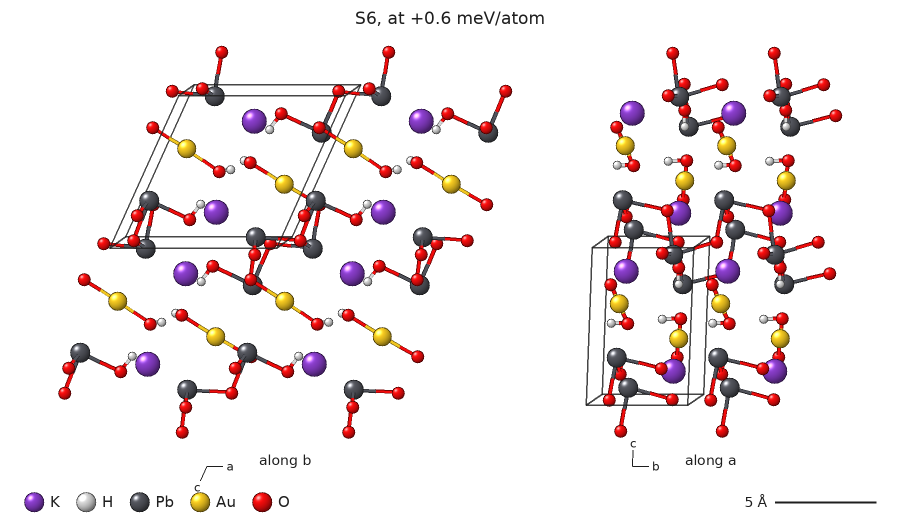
S6, at +0.6 meV/atom, seen along b (left) and along a (right), with its conventional cell outlined. The bonds of K are left out.

S7, with 40 atoms in the cell that was calculated:
P21; a 8.404, b 5.081, c 15.164, α 90.0, β 95.2, γ 90.0
K 2a 0.929 0.449 0.746
K 2a 0.572 0.965 0.754
H 2a 0.264 0.273 0.763
H 2a 0.518 0.463 0.793
H 2a 0.237 0.779 0.742
H 2a 0.983 0.951 0.706
Pb 2a 0.657 0.460 0.954
Pb 2a 0.030 0.448 0.085
Pb 2a 0.157 0.450 0.454
Pb 2a 0.531 0.464 0.585
Au 2a 0.277 0.474 0.913
Au 2a 0.776 0.429 0.412
O 2a 0.079 0.020 0.052
O 2a 0.274 0.518 0.046
O 2a 0.634 0.466 0.806
O 2a 0.213 0.956 0.719
O 2a 0.867 0.949 0.693
O 2a 0.289 0.453 0.782
O 2a 0.580 0.892 0.552
O 2a 0.775 0.395 0.546
K has 6 O at 2.69–3.20 Å; H has 1 O at 0.98 Å; Pb has 3 O at 2.21–2.33 Å; Au has 2 O at 2.00–2.03 Å.
Volume 16.12 Å³/atom. Energy +0.8 meV/atom.
By those neighbours, the K polyhedra share corners and edges with one another and form chains; no two H share an anion; the Pb polyhedra share corners with one another and form chains; no two Au share an anion. All the bonds between cations and anions together form sheets.

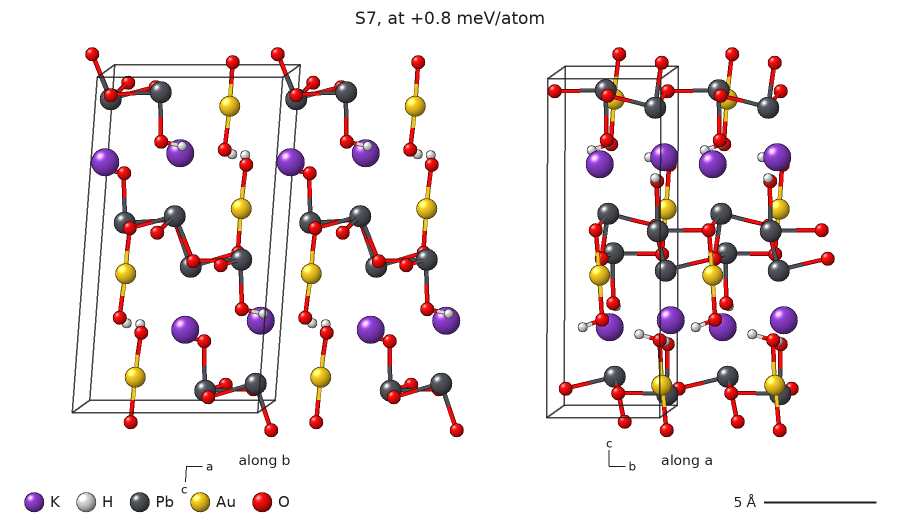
S7, at +0.8 meV/atom, seen along b (left) and along a (right), with its conventional cell outlined. The bonds of K are left out.

S8, with 40 atoms in the cell that was calculated:
P1; a 5.152, b 8.225, c 15.233, α 94.0, β 92.3, γ 91.1
K 0.481 0.924 0.153
K 0.008 0.080 0.336
K 0.438 0.417 0.654
K 0.978 0.582 0.836
H 0.252 0.725 0.997
H 0.504 0.058 0.383
H 0.793 0.276 0.493
H 0.973 0.948 0.106
H 0.294 0.231 0.491
H 0.470 0.560 0.885
H 0.755 0.778 0.994
H 0.945 0.440 0.606
Pb 0.505 0.743 0.393
Pb 0.480 0.359 0.273
Pb 0.969 0.263 0.096
Pb 0.978 0.646 0.217
Pb 0.463 0.244 0.892
Pb 0.483 0.860 0.774
Pb 0.951 0.755 0.598
Pb 0.933 0.140 0.715
Au 0.475 0.494 0.064
Au 0.012 0.510 0.427
Au 0.431 0.990 0.563
Au 0.972 0.009 0.926
O 0.053 0.383 0.231
O 0.539 0.293 0.131
O 0.560 0.623 0.258
O 0.070 0.710 0.359
O 0.511 0.980 0.332
O 0.937 0.816 0.998
O 0.986 0.026 0.158
O 0.467 0.184 0.491
O 0.906 0.872 0.733
O 0.392 0.790 0.633
O 0.511 0.129 0.756
O 0.025 0.208 0.856
O 0.477 0.484 0.833
O 0.974 0.315 0.497
O 0.940 0.516 0.658
O 0.431 0.689 0.993
K has 6 O at 2.67–3.12 Å; H has 1 O at 0.98 Å; Pb has 3 O at 2.21–2.32 Å; Au has 2 O at 2.01–2.03 Å.
Volume 16.09 Å³/atom. Energy +1.1 meV/atom.
By those neighbours, the K polyhedra share corners and edges with one another and form chains; no two H share an anion; the Pb polyhedra share corners and edges with one another and form chains; no two Au share an anion. All the bonds between cations and anions together form sheets.

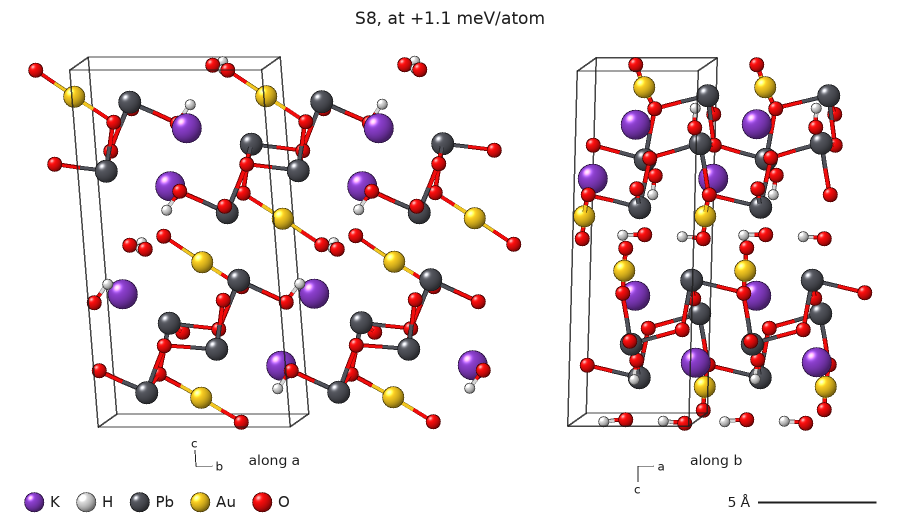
S8, at +1.1 meV/atom, seen along a (left) and along b (right), with its conventional cell outlined. The bonds of K are left out.

S9, with 40 atoms in the cell that was calculated:
P21; a 8.827, b 4.773, c 15.298, α 90.0, β 92.6, γ 90.0
K 2a 0.610 0.553 0.639
K 2a 0.083 0.545 0.089
H 2a 0.816 0.663 0.766
H 2a 0.509 0.636 0.480
H 2a 0.232 0.653 0.249
H 2a 0.995 0.532 0.865
Pb 2a 0.737 0.506 0.371
Pb 2a 0.135 0.533 0.462
Pb 2a 0.283 0.542 0.845
Pb 2a 0.643 0.537 0.978
Au 2a 0.035 0.500 0.683
Au 2a 0.475 0.531 0.185
O 2a 0.108 0.006 0.510
O 2a 0.212 0.510 0.603
O 2a 0.543 0.455 0.459
O 2a 0.715 0.975 0.751
O 2a 0.604 0.066 0.020
O 2a 0.672 0.566 0.122
O 2a 0.067 0.546 0.915
O 2a 0.133 0.978 0.232
K has 4 or 5 O at 2.66–3.03 Å; H has 1 O at 0.97–0.98 Å; Pb has 3 or 4 O at 2.19–2.63 Å (uncounted ones from 2.63); Au has 2 O at 2.00–2.03 Å.
Volume 16.10 Å³/atom. Energy +1.2 meV/atom.
By those neighbours, the K polyhedra share corners and edges with one another and form sheets; no two H share an anion; the Pb polyhedra share corners and edges with one another and form chains; no two Au share an anion. All the bonds between cations and anions together form a three-dimensional network.

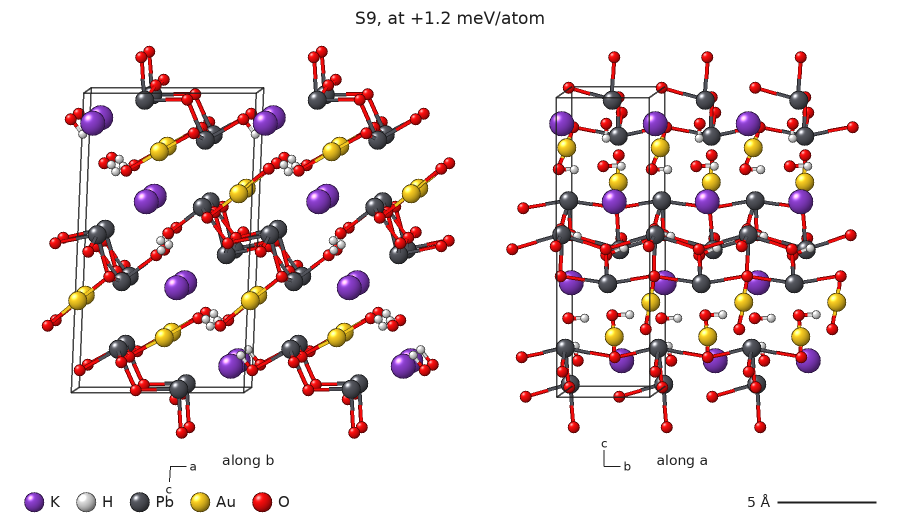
S9, at +1.2 meV/atom, seen along b (left) and along a (right), with its conventional cell outlined. The bonds of K are left out.

S10, with 40 atoms in the cell that was calculated:
P1; a 5.079, b 8.986, c 14.152, α 89.4, β 87.4, γ 88.1
K 0.272 0.654 0.163
K 0.714 0.343 0.838
K 0.244 0.153 0.662
K 0.723 0.844 0.339
H 0.217 0.428 0.845
H 0.903 0.490 0.015
H 0.403 0.501 0.990
H 0.764 0.569 0.158
H 0.218 0.931 0.347
H 0.875 0.995 0.513
H 0.380 0.000 0.490
H 0.737 0.067 0.658
Pb 0.764 0.887 0.058
Pb 0.213 0.111 0.945
Pb 0.215 0.599 0.696
Pb 0.765 0.397 0.307
Pb 0.729 0.386 0.558
Pb 0.227 0.611 0.444
Pb 0.229 0.099 0.196
Pb 0.743 0.898 0.808
Au 0.261 0.727 0.907
Au 0.710 0.270 0.097
Au 0.267 0.230 0.406
Au 0.735 0.768 0.597
O 0.216 0.390 0.781
O 0.722 0.475 0.040
O 0.230 0.523 0.964
O 0.771 0.608 0.222
O 0.294 0.460 0.567
O 0.805 0.537 0.436
O 0.320 0.431 0.341
O 0.774 0.566 0.662
O 0.225 0.891 0.282
O 0.699 0.971 0.539
O 0.210 0.029 0.465
O 0.743 0.107 0.722
O 0.196 0.956 0.069
O 0.780 0.042 0.935
O 0.296 0.929 0.843
O 0.679 0.068 0.161
K has 5 or 6 O at 2.68–3.22 Å (uncounted ones from 3.22); H has 1 O at 0.98 Å; Pb has 3 O at 2.21–2.34 Å; Au has 2 O at 2.01–2.03 Å.
Volume 16.12 Å³/atom. Energy +1.4 meV/atom.
By those neighbours, the K polyhedra share corners and edges with one another and form chains; no two H share an anion; the Pb polyhedra share corners and edges with one another and form chains; no two Au share an anion. All the bonds between cations and anions together form a three-dimensional network.

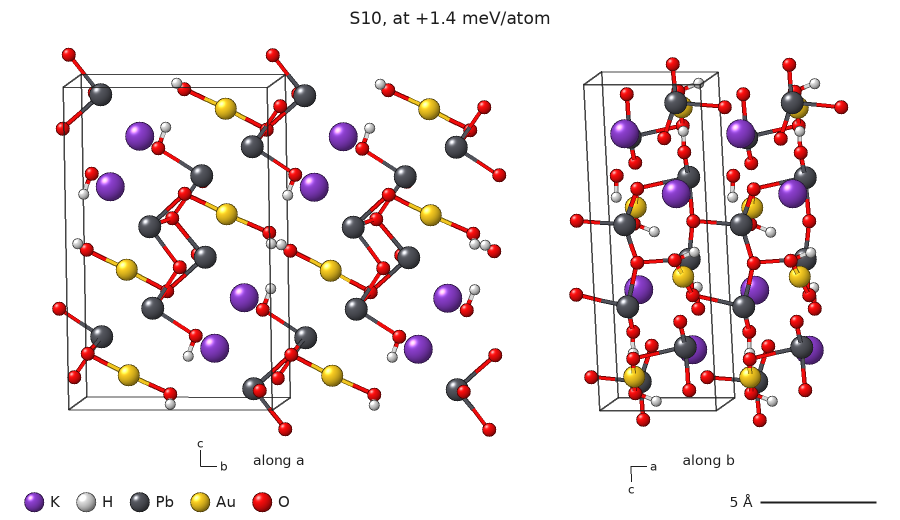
S10, at +1.4 meV/atom, seen along a (left) and along b (right), with its conventional cell outlined. The bonds of K are left out.

S11, with 20 atoms in the cell that was calculated:
P1; a 5.184, b 8.206, c 8.419, α 64.6, β 84.9, γ 87.9
K 0.444 0.245 0.692
K 0.011 0.265 0.327
H 0.303 0.267 0.018
H 0.506 0.332 0.231
H 0.805 0.229 0.010
H 0.951 0.176 0.786
Pb 0.499 0.655 0.216
Pb 0.504 0.924 0.450
Pb 0.954 0.853 0.801
Pb 0.948 0.584 0.568
Au 0.434 0.583 0.874
Au 0.013 0.925 0.145
O 0.919 0.872 0.531
O 0.393 0.852 0.733
O 0.534 0.636 0.487
O 0.060 0.656 0.285
O 0.509 0.355 0.335
O 0.985 0.192 0.000
O 0.947 0.154 0.681
O 0.473 0.316 0.017
K has 6 O at 2.68–3.10 Å; H has 1 O at 0.98 Å; Pb has 3 O at 2.22–2.30 Å; Au has 2 O at 2.01–2.03 Å.
Volume 16.11 Å³/atom. Energy +1.5 meV/atom.
By those neighbours, the K polyhedra share corners and edges with one another and form chains; no two H share an anion; the Pb polyhedra share corners and edges with one another and form chains; no two Au share an anion. All the bonds between cations and anions together form sheets.

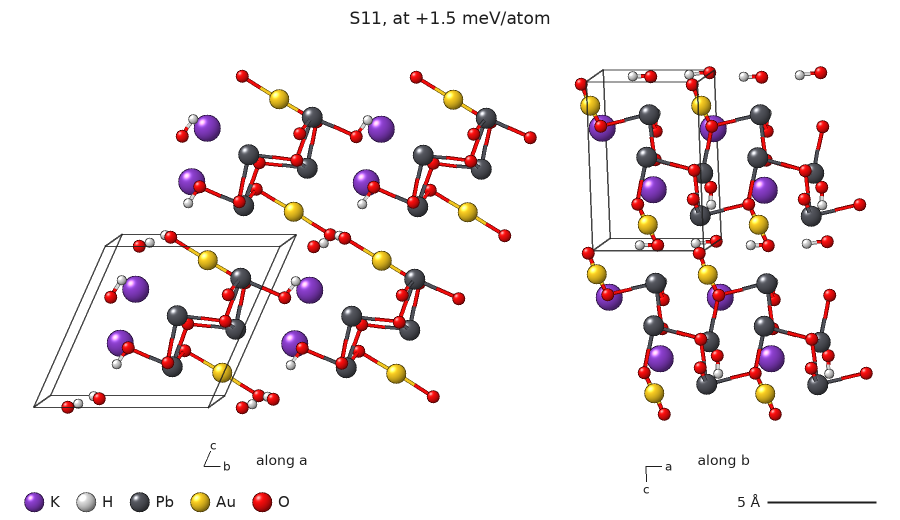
S11, at +1.5 meV/atom, seen along a (left) and along b (right), with its conventional cell outlined. The bonds of K are left out.

S12, with 40 atoms in the cell that was calculated:
P1; a 4.746, b 8.843, c 15.317, α 92.7, β 90.7, γ 90.1
K 0.963 0.094 0.889
K 0.473 0.873 0.610
K 0.985 0.567 0.339
K 0.476 0.399 0.161
H 0.853 0.299 0.015
H 0.872 0.989 0.730
H 0.106 0.716 0.498
H 0.372 0.974 0.769
H 0.616 0.670 0.485
H 0.988 0.478 0.115
H 0.360 0.251 0.001
H 0.475 0.489 0.385
Pb 0.989 0.218 0.620
Pb 0.978 0.616 0.712
Pb 0.505 0.746 0.878
Pb 0.478 0.348 0.787
Pb 0.979 0.766 0.095
Pb 0.980 0.126 0.228
Pb 0.481 0.200 0.404
Pb 0.483 0.841 0.271
Au 0.011 0.517 0.933
Au 0.467 0.449 0.566
Au 0.968 0.959 0.435
Au 0.492 0.008 0.065
O 0.493 0.590 0.759
O 0.995 0.693 0.853
O 0.990 0.374 0.740
O 0.484 0.273 0.646
O 0.052 0.024 0.707
O 0.540 0.197 0.000
O 0.555 0.940 0.791
O 0.927 0.771 0.501
O 0.480 0.088 0.269
O 0.987 0.155 0.372
O 0.973 0.879 0.230
O 0.466 0.812 0.127
O 0.975 0.551 0.165
O 0.433 0.617 0.482
O 0.485 0.416 0.335
O 0.037 0.350 0.018
K has 4 to 6 O at 2.66–3.35 Å (uncounted ones from 3.28); H has 1 O at 0.98 Å; Pb has 4 O at 2.19–2.56 Å; Au has 2 O at 2.00–2.03 Å.
Volume 16.05 Å³/atom. Energy +1.6 meV/atom.
By those neighbours, the K polyhedra share corners and edges with one another and form sheets; no two H share an anion; the Pb polyhedra share corners and edges with one another and form chains; no two Au share an anion. All the bonds between cations and anions together form a three-dimensional network.

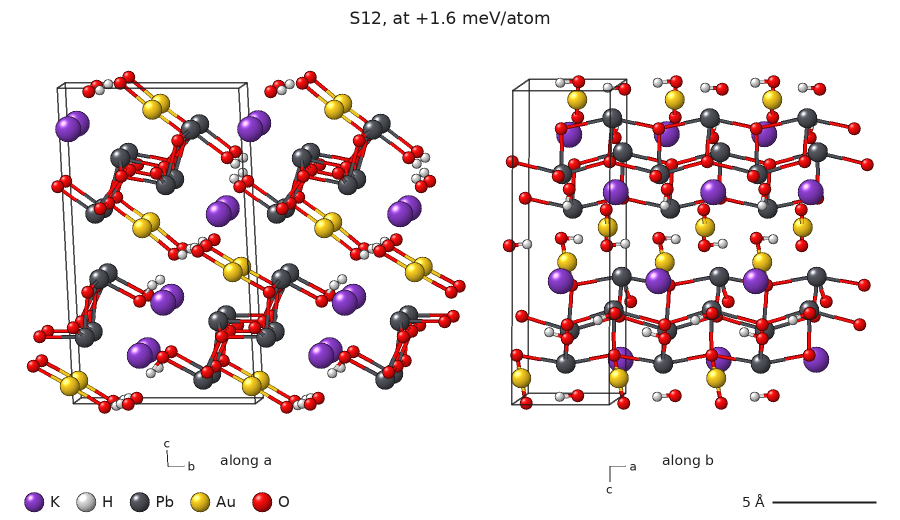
S12, at +1.6 meV/atom, seen along a (left) and along b (right), with its conventional cell outlined. The bonds of K are left out.

S13, with 40 atoms in the cell that was calculated:
P1; a 4.787, b 8.784, c 15.308, α 92.7, β 90.0, γ 90.0
K 0.976 0.903 0.109
K 0.476 0.121 0.387
K 0.996 0.429 0.659
K 0.496 0.595 0.837
H 0.600 0.744 0.997
H 0.865 0.007 0.266
H 0.103 0.279 0.499
H 0.365 0.016 0.230
H 0.615 0.325 0.513
H 0.984 0.520 0.883
H 0.113 0.698 0.983
H 0.484 0.504 0.613
Pb 0.979 0.778 0.376
Pb 0.977 0.377 0.285
Pb 0.478 0.245 0.120
Pb 0.477 0.646 0.211
Pb 0.994 0.229 0.903
Pb 0.988 0.868 0.770
Pb 0.494 0.794 0.594
Pb 0.488 0.155 0.726
Au 0.949 0.479 0.065
Au 0.450 0.545 0.432
Au 0.982 0.035 0.563
Au 0.481 0.989 0.933
O 0.446 0.402 0.239
O 0.950 0.301 0.144
O 0.946 0.621 0.257
O 0.450 0.722 0.352
O 0.044 0.974 0.290
O 0.423 0.799 0.998
O 0.543 0.049 0.206
O 0.925 0.224 0.498
O 0.520 0.907 0.729
O 0.019 0.838 0.626
O 0.020 0.117 0.767
O 0.520 0.185 0.870
O 0.999 0.446 0.833
O 0.432 0.376 0.516
O 0.498 0.577 0.663
O 0.930 0.648 0.980
K has 5 or 6 O at 2.66–3.33 Å (uncounted ones from 3.27); H has 1 O at 0.98 Å; Pb has 3 or 4 O at 2.19–2.65 Å (uncounted ones from 2.65); Au has 2 O at 2.00–2.03 Å.
Volume 16.07 Å³/atom. Energy +1.8 meV/atom.
By those neighbours, the K polyhedra share corners and edges with one another and form sheets; no two H share an anion; the Pb polyhedra share corners and edges with one another and form chains; no two Au share an anion. All the bonds between cations and anions together form a three-dimensional network.

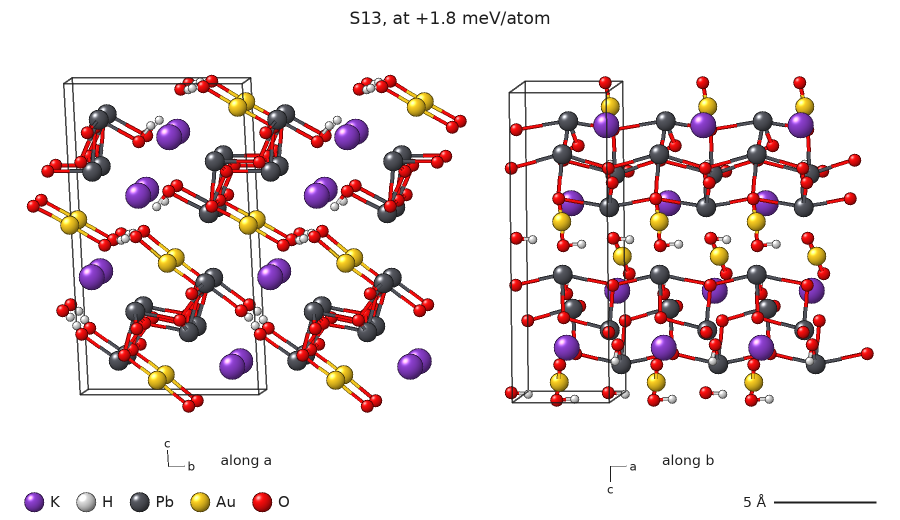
S13, at +1.8 meV/atom, seen along a (left) and along b (right), with its conventional cell outlined. The bonds of K are left out.

S14, with 40 atoms in the cell that was calculated:
P1; a 5.220, b 8.197, c 15.048, α 89.5, β 89.1, γ 89.3
K 0.277 0.421 0.093
K 0.665 0.119 0.406
K 0.153 0.986 0.592
K 0.785 0.550 0.909
H 0.175 0.088 0.360
H 0.540 0.277 0.245
H 0.037 0.234 0.246
H 0.767 0.442 0.140
H 0.259 0.529 0.864
H 0.003 0.682 0.737
H 0.672 0.014 0.630
H 0.126 0.450 0.668
Pb 0.758 0.129 0.026
Pb 0.190 0.410 0.482
Pb 0.173 0.771 0.350
Pb 0.762 0.761 0.144
Pb 0.677 0.712 0.525
Pb 0.263 0.839 0.966
Pb 0.277 0.220 0.851
Pb 0.660 0.332 0.659
Au 0.267 0.994 0.178
Au 0.656 0.530 0.316
Au 0.460 0.723 0.732
Au 0.809 0.011 0.801
O 0.161 0.016 0.412
O 0.711 0.322 0.249
O 0.216 0.198 0.249
O 0.781 0.511 0.087
O 0.100 0.672 0.490
O 0.843 0.863 0.007
O 0.338 0.787 0.109
O 0.599 0.744 0.379
O 0.292 0.462 0.917
O 0.785 0.842 0.708
O 0.133 0.599 0.752
O 0.647 0.100 0.586
O 0.345 0.104 0.982
O 0.097 0.357 0.628
O 0.596 0.446 0.526
O 0.849 0.199 0.887
K has 5 or 6 O at 2.67–3.12 Å; H has 1 O at 0.97–0.99 Å; Pb has 3 O at 2.19–2.33 Å; Au has 2 O at 1.99–2.04 Å.
Volume 16.09 Å³/atom. Energy +2.7 meV/atom.
By those neighbours, the K polyhedra share corners and edges with one another and form chains; no two H share an anion; the Pb polyhedra share corners with one another and form chains; the Au polyhedra share corners with one another and form isolated groups. All the bonds between cations and anions together form sheets.

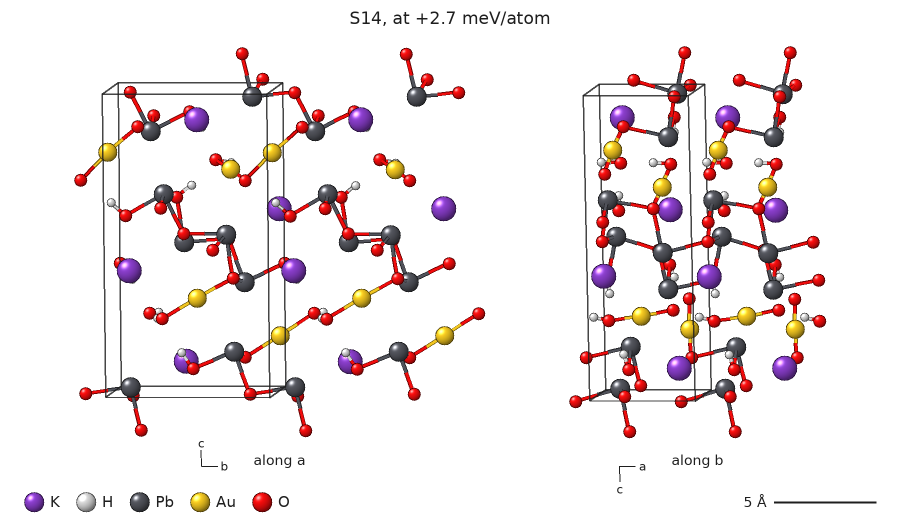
S14, at +2.7 meV/atom, seen along a (left) and along b (right), with its conventional cell outlined. The bonds of K are left out.

S15, with 40 atoms in the cell that was calculated:
P1; a 5.213, b 8.184, c 15.103, α 89.6, β 87.1, γ 89.7
K 0.256 0.415 0.096
K 0.703 0.111 0.409
K 0.173 0.979 0.594
K 0.785 0.546 0.912
H 0.204 0.082 0.362
H 0.500 0.284 0.255
H 0.003 0.229 0.249
H 0.742 0.437 0.143
H 0.262 0.526 0.868
H 0.012 0.676 0.739
H 0.692 0.007 0.633
H 0.192 0.445 0.669
Pb 0.748 0.126 0.029
Pb 0.178 0.403 0.485
Pb 0.208 0.763 0.352
Pb 0.740 0.758 0.147
Pb 0.674 0.706 0.528
Pb 0.258 0.835 0.969
Pb 0.283 0.217 0.855
Pb 0.677 0.326 0.662
Au 0.241 0.992 0.180
Au 0.720 0.523 0.320
Au 0.471 0.719 0.736
Au 0.817 0.006 0.805
O 0.206 0.009 0.414
O 0.681 0.315 0.253
O 0.183 0.196 0.252
O 0.760 0.507 0.090
O 0.258 0.666 0.492
O 0.834 0.859 0.010
O 0.319 0.784 0.111
O 0.778 0.736 0.383
O 0.290 0.459 0.920
O 0.799 0.838 0.712
O 0.141 0.593 0.755
O 0.671 0.093 0.589
O 0.339 0.102 0.985
O 0.763 0.440 0.530
O 0.244 0.353 0.630
O 0.853 0.194 0.891
K has 5 or 6 O at 2.68–3.14 Å; H has 1 O at 0.97–0.99 Å; Pb has 3 O at 2.19–2.34 Å; Au has 2 O at 1.98–2.04 Å.
Volume 16.09 Å³/atom. Energy +2.8 meV/atom.
By those neighbours, the K polyhedra share corners and edges with one another and form chains; no two H share an anion; the Pb polyhedra share corners with one another and form chains; the Au polyhedra share corners with one another and form isolated groups. All the bonds between cations and anions together form sheets.

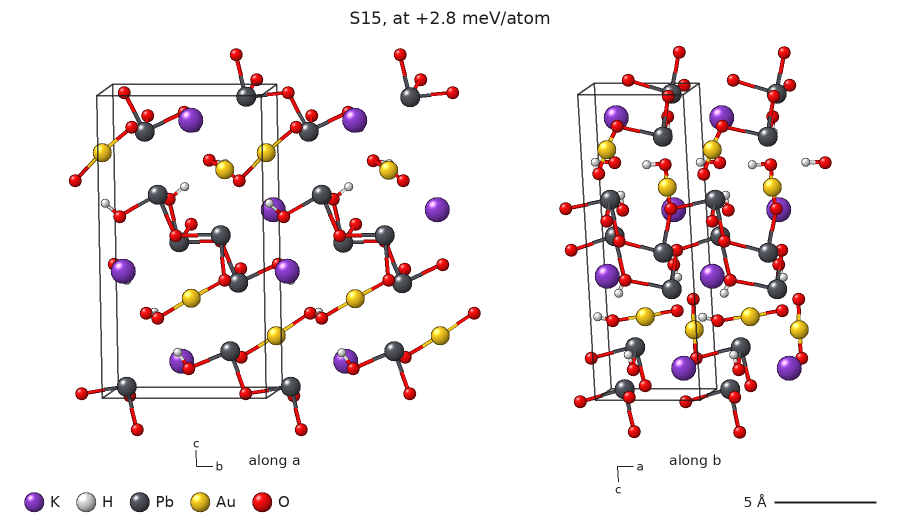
S15, at +2.8 meV/atom, seen along a (left) and along b (right), with its conventional cell outlined. The bonds of K are left out.

S16, with 60 atoms in the cell that was calculated:
P1; a 9.800, b 9.893, c 10.204, α 97.7, β 99.2, γ 97.1
K 0.126 0.844 0.802
K 0.941 0.150 0.168
K 0.762 0.547 0.528
K 0.597 0.850 0.897
K 0.375 0.226 0.189
K 0.331 0.470 0.507
H 0.116 0.278 0.377
H 0.650 0.148 0.158
H 0.130 0.615 0.618
H 0.830 0.823 0.795
H 0.977 0.958 0.983
H 0.381 0.656 0.727
H 0.796 0.327 0.311
H 0.585 0.412 0.315
H 0.633 0.661 0.704
H 0.996 0.442 0.456
H 0.456 0.028 0.999
H 0.216 0.057 0.989
Pb 0.576 0.192 0.512
Pb 0.449 0.835 0.513
Pb 0.203 0.080 0.496
Pb 0.822 0.930 0.558
Pb 0.254 0.857 0.190
Pb 0.118 0.499 0.180
Pb 0.883 0.769 0.143
Pb 0.498 0.616 0.205
Pb 0.928 0.525 0.856
Pb 0.766 0.171 0.836
Pb 0.553 0.436 0.829
Pb 0.145 0.261 0.872
Au 0.950 0.251 0.577
Au 0.073 0.754 0.438
Au 0.627 0.939 0.264
Au 0.747 0.448 0.115
Au 0.292 0.571 0.915
Au 0.408 0.126 0.788
O 0.193 0.231 0.355
O 0.045 0.607 0.551
O 0.958 0.346 0.416
O 0.787 0.782 0.703
O 0.392 0.019 0.423
O 0.657 0.042 0.634
O 0.948 0.148 0.735
O 0.098 0.903 0.321
O 0.891 0.893 0.973
O 0.710 0.317 0.243
O 0.618 0.052 0.115
O 0.515 0.465 0.346
O 0.071 0.683 0.090
O 0.336 0.703 0.309
O 0.630 0.816 0.409
O 0.772 0.581 0.983
O 0.545 0.599 0.696
O 0.374 0.005 0.927
O 0.287 0.659 0.748
O 0.132 0.097 0.004
O 0.736 0.362 0.751
O 0.996 0.367 0.978
O 0.300 0.475 0.079
O 0.432 0.254 0.651
K has 3 to 7 O at 2.62–3.15 Å (uncounted ones from 3.15); H has 1 O at 0.98 Å; Pb has 3 or 4 O at 2.20–2.65 Å (uncounted ones from 2.70); Au has 2 O at 2.00–2.03 Å.
Volume 15.95 Å³/atom. Energy +3.0 meV/atom.

S17, with 60 atoms in the cell that was calculated:
P1; a 8.925, b 9.824, c 12.954, α 82.2, β 70.9, γ 64.0
K 0.760 0.718 0.056
K 0.526 0.982 0.652
K 0.098 0.368 0.709
K 0.951 0.632 0.322
K 0.422 0.065 0.349
K 0.177 0.316 0.994
H 0.437 0.143 0.833
H 0.778 0.705 0.722
H 0.608 0.902 0.882
H 0.845 0.559 0.874
H 0.752 0.812 0.485
H 0.105 0.363 0.407
H 0.927 0.567 0.546
H 0.186 0.208 0.539
H 0.119 0.485 0.153
H 0.435 0.057 0.073
H 0.257 0.262 0.216
H 0.635 0.794 0.338
Pb 0.128 0.690 0.810
Pb 0.158 0.013 0.893
Pb 0.555 0.340 0.734
Pb 0.732 0.355 0.972
Pb 0.453 0.353 0.478
Pb 0.486 0.668 0.568
Pb 0.884 0.008 0.396
Pb 0.067 0.010 0.633
Pb 0.812 0.022 0.135
Pb 0.816 0.350 0.243
Pb 0.242 0.682 0.057
Pb 0.415 0.693 0.303
Au 0.768 0.055 0.865
Au 0.537 0.636 0.824
Au 0.094 0.717 0.526
Au 0.858 0.295 0.502
Au 0.430 0.402 0.203
Au 0.198 0.982 0.166
O 0.378 0.223 0.788
O 0.708 0.726 0.799
O 0.569 0.993 0.924
O 0.907 0.473 0.914
O 0.391 0.488 0.628
O 0.938 0.168 0.034
O 0.634 0.459 0.143
O 0.689 0.198 0.526
O 0.702 0.891 0.436
O 0.033 0.381 0.483
O 0.885 0.669 0.573
O 0.253 0.118 0.574
O 0.734 0.161 0.288
O 0.261 0.828 0.705
O 0.964 0.124 0.803
O 0.044 0.871 0.190
O 0.064 0.567 0.107
O 0.346 0.096 0.142
O 0.222 0.351 0.260
O 0.625 0.772 0.271
O 0.070 0.830 0.957
O 0.584 0.491 0.380
O 0.293 0.782 0.477
O 0.367 0.539 0.857
K has 5 to 7 O at 2.66–3.18 Å (uncounted ones from 3.23); H has 1 O at 0.97–0.98 Å; Pb has 3 O at 2.19–2.36 Å; Au has 2 O at 2.00–2.04 Å.
Volume 16.08 Å³/atom. Energy +4.1 meV/atom.

S18, with 40 atoms in the cell that was calculated:
P1; a 5.231, b 8.174, c 15.061, α 89.7, β 89.9, γ 89.0
K 0.302 0.414 0.089
K 0.694 0.113 0.403
K 0.194 0.987 0.590
K 0.784 0.548 0.911
H 0.205 0.087 0.358
H 0.436 0.241 0.250
H 0.940 0.285 0.252
H 0.790 0.433 0.140
H 0.262 0.533 0.858
H 0.066 0.687 0.734
H 0.717 0.014 0.628
H 0.169 0.452 0.665
Pb 0.818 0.124 0.027
Pb 0.226 0.409 0.481
Pb 0.205 0.769 0.347
Pb 0.783 0.754 0.140
Pb 0.714 0.712 0.522
Pb 0.272 0.842 0.962
Pb 0.306 0.224 0.852
Pb 0.701 0.332 0.657
Au 0.306 0.991 0.176
Au 0.703 0.528 0.315
Au 0.524 0.723 0.728
Au 0.804 0.014 0.802
O 0.189 0.015 0.409
O 0.759 0.317 0.250
O 0.263 0.197 0.248
O 0.800 0.500 0.086
O 0.135 0.671 0.487
O 0.854 0.850 0.003
O 0.356 0.784 0.104
O 0.629 0.742 0.377
O 0.286 0.471 0.913
O 0.849 0.845 0.708
O 0.197 0.601 0.745
O 0.688 0.100 0.583
O 0.235 0.116 0.984
O 0.631 0.446 0.525
O 0.133 0.358 0.625
O 0.733 0.198 0.890
K has 5 or 6 O at 2.67–3.09 Å; H has 1 O at 0.98–1.00 Å; Pb has 3 O at 2.19–2.32 Å; Au has 2 O at 1.99–2.04 Å.
Volume 16.10 Å³/atom. Energy +4.2 meV/atom.

S19, with 60 atoms in the cell that was calculated:
P1; a 5.103, b 8.467, c 22.463, α 83.6, β 89.3, γ 87.5
K 0.562 0.443 0.745
K 0.075 0.083 0.753
K 0.510 0.156 0.395
K 0.155 0.718 0.428
K 0.525 0.764 0.080
K 0.064 0.406 0.085
H 0.417 0.777 0.751
H 0.578 0.016 0.778
H 0.917 0.753 0.737
H 0.070 0.509 0.720
H 0.634 0.449 0.420
H 0.765 0.908 0.429
H 0.137 0.392 0.414
H 0.008 0.145 0.392
H 0.761 0.090 0.093
H 0.567 0.333 0.111
H 0.265 0.075 0.076
H 0.036 0.834 0.055
Pb 0.575 0.101 0.886
Pb 0.567 0.426 0.973
Pb 0.036 0.751 0.947
Pb 0.069 0.425 0.859
Pb 0.620 0.783 0.543
Pb 0.570 0.099 0.641
Pb 0.055 0.423 0.613
Pb 0.076 0.103 0.524
Pb 0.552 0.421 0.219
Pb 0.583 0.741 0.309
Pb 0.045 0.062 0.282
Pb 0.026 0.745 0.193
Au 0.533 0.734 0.857
Au 0.061 0.117 0.975
Au 0.547 0.404 0.526
Au 0.127 0.789 0.635
Au 0.543 0.051 0.194
Au 0.048 0.430 0.307
O 0.989 0.488 0.951
O 0.477 0.682 0.947
O 0.499 0.364 0.881
O 0.014 0.169 0.885
O 0.572 0.126 0.787
O 0.097 0.730 0.724
O 0.065 0.398 0.712
O 0.587 0.793 0.769
O 0.141 0.160 0.618
O 0.623 0.357 0.615
O 0.661 0.041 0.549
O 0.174 0.844 0.545
O 0.628 0.836 0.443
O 0.979 0.365 0.394
O 0.019 0.034 0.383
O 0.461 0.447 0.439
O 0.008 0.801 0.288
O 0.494 0.999 0.284
O 0.600 0.683 0.213
O 0.111 0.488 0.218
O 0.561 0.445 0.119
O 0.088 0.055 0.063
O 0.025 0.724 0.047
O 0.578 0.111 0.105
K has 5 to 7 O at 2.67–3.18 Å (uncounted ones from 3.23); H has 1 O at 0.97–0.98 Å; Pb has 3 O at 2.21–2.33 Å; Au has 2 O at 2.01–2.03 Å.
Volume 16.06 Å³/atom. Energy +4.3 meV/atom.

S25, with 40 atoms in the cell that was calculated:
P1; a 8.604, b 8.840, c 9.551, α 87.5, β 89.9, γ 61.4
K 0.256 0.816 0.824
K 0.730 0.736 0.533
K 0.309 0.714 0.277
K 0.768 0.640 0.980
H 0.005 0.705 0.838
H 0.540 0.643 0.677
H 0.054 0.734 0.591
H 0.274 0.802 0.536
H 0.998 0.714 0.353
H 0.758 0.652 0.265
H 0.003 0.750 0.100
H 0.484 0.815 0.126
Pb 0.806 0.314 0.757
Pb 0.570 0.040 0.800
Pb 0.237 0.115 0.528
Pb 0.448 0.376 0.540
Pb 0.793 0.337 0.271
Pb 0.582 0.076 0.261
Pb 0.220 0.142 0.044
Pb 0.456 0.414 0.002
Au 0.142 0.400 0.772
Au 0.895 0.040 0.514
Au 0.139 0.413 0.282
Au 0.880 0.054 0.019
O 0.473 0.159 0.032
O 0.278 0.138 0.791
O 0.553 0.295 0.774
O 0.748 0.316 0.017
O 0.624 0.597 0.756
O 0.064 0.788 0.501
O 0.374 0.824 0.546
O 0.002 0.657 0.748
O 0.499 0.106 0.546
O 0.296 0.153 0.286
O 0.531 0.346 0.262
O 0.734 0.298 0.520
O 0.659 0.629 0.256
O 0.010 0.796 0.007
O 0.399 0.857 0.049
O 0.971 0.667 0.271
K has 5 to 7 O at 2.60–3.14 Å (uncounted ones from 3.21); H has 1 O at 0.97–0.98 Å; Pb has 3 or 4 O at 2.20–2.57 Å; Au has 2 O at 2.00–2.04 Å.
Volume 15.93 Å³/atom. Energy +4.8 meV/atom.
By those neighbours, the K polyhedra share corners and edges with one another and form sheets; no two H share an anion; the Pb polyhedra share corners and edges with one another and form chains; no two Au share an anion. All the bonds between cations and anions together form a three-dimensional network.

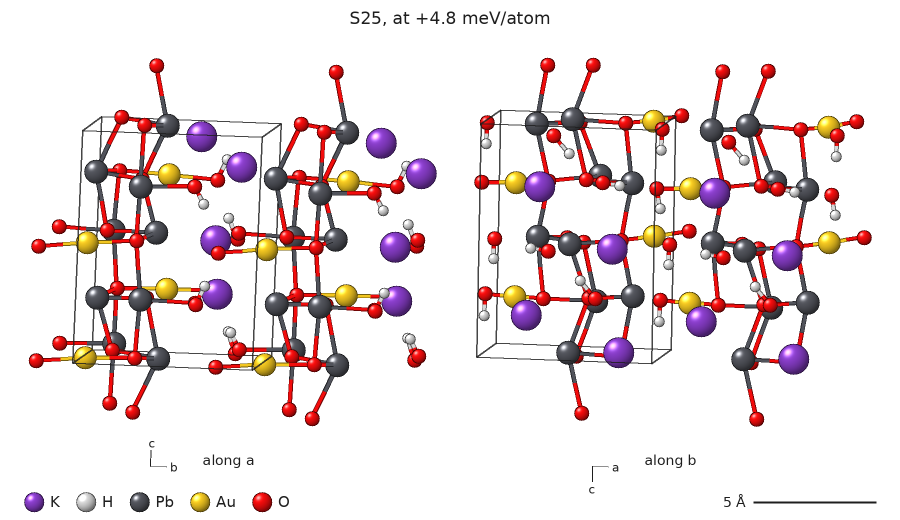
S25, at +4.8 meV/atom, seen along a (left) and along b (right), with its conventional cell outlined. The bonds of K are left out.

S28, with 20 atoms in the cell that was calculated:
P21; a 5.288, b 5.612, c 11.107, α 90.0, β 92.3, γ 90.0
K 2a 0.728 0.279 0.576
H 2a 0.684 0.037 0.379
H 2a 0.286 0.288 0.446
Pb 2a 0.280 0.269 0.188
Pb 2a 0.776 0.791 0.191
Au 2a 0.255 0.772 0.013
O 2a 0.403 0.259 0.382
O 2a 0.789 0.895 0.387
O 2a 0.805 0.376 0.815
O 2a 0.317 0.670 0.843
K has 7 O at 2.65–3.04 Å; H has 1 O at 0.97 Å; Pb has 3 O at 2.22–2.27 Å; Au has 2 O at 2.01–2.03 Å.
Volume 16.47 Å³/atom. Energy +5.4 meV/atom.
By those neighbours, the K polyhedra share corners and faces with one another and form sheets; no two H share an anion; the Pb polyhedra share corners with one another and form chains; no two Au share an anion. All the bonds between cations and anions together form a three-dimensional network.

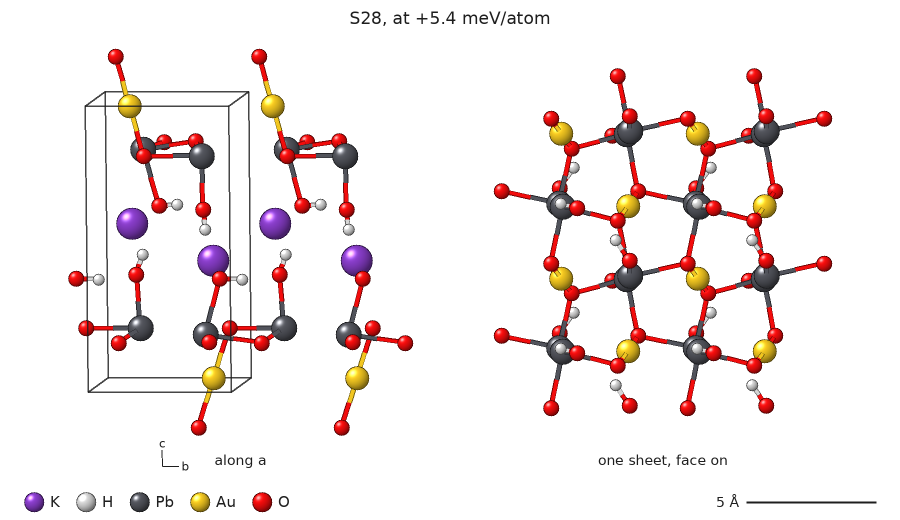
S28, at +5.4 meV/atom, seen along a (left) and as one sheet, face on (right), with its conventional cell outlined. The bonds of K are left out.

S127, with 20 atoms in the cell that was calculated:
P1; a 5.332, b 5.636, c 11.226, α 89.9, β 83.0, γ 89.9
K 0.152 0.847 0.916
K 0.857 0.348 0.085
H 0.340 0.088 0.125
H 0.710 0.842 0.084
H 0.300 0.340 0.916
H 0.669 0.587 0.875
Pb 0.792 0.866 0.325
Pb 0.298 0.344 0.314
Pb 0.712 0.843 0.687
Pb 0.219 0.365 0.675
Au 0.758 0.360 0.494
Au 0.252 0.860 0.506
O 0.859 0.847 0.126
O 0.355 0.258 0.117
O 0.152 0.346 0.874
O 0.655 0.757 0.883
O 0.130 0.755 0.677
O 0.635 0.461 0.664
O 0.880 0.256 0.324
O 0.376 0.962 0.336
K has 6 O at 2.67–2.86 Å; H has 1 O at 0.97 Å; Pb has 3 O at 2.22–2.27 Å; Au has 2 O at 2.02–2.03 Å.
Volume 16.74 Å³/atom. Energy +9.8 meV/atom.
By those neighbours, the K polyhedra share corners and edges with one another and form sheets; no two H share an anion; the Pb polyhedra share corners with one another and form chains; no two Au share an anion. All the bonds between cations and anions together form a three-dimensional network.

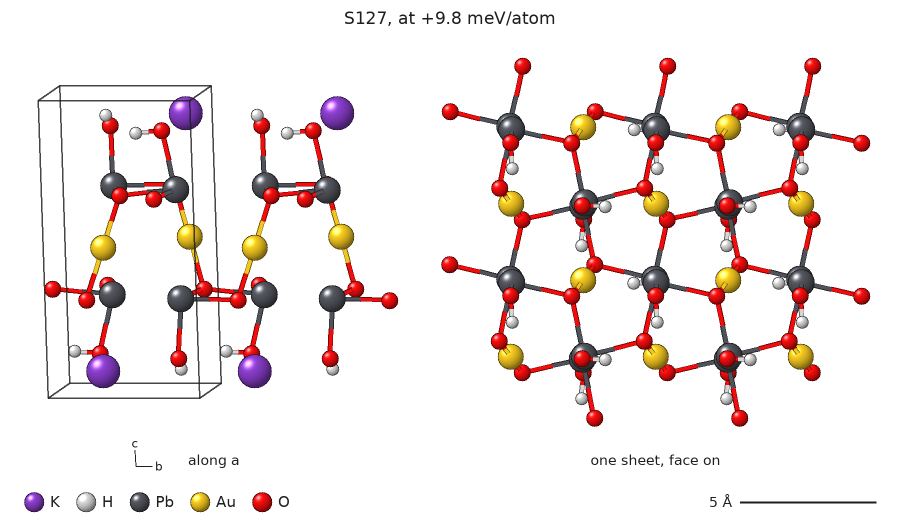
S127, at +9.8 meV/atom, seen along a (left) and as one sheet, face on (right), with its conventional cell outlined. The bonds of K are left out.

S197, with 20 atoms in the cell that was calculated:
P1; a 5.345, b 5.640, c 11.226, α 90.0, β 82.9, γ 89.9
K 0.349 0.280 0.593
K 0.636 0.770 0.414
H 0.793 0.270 0.426
H 0.821 0.023 0.628
H 0.194 0.795 0.591
H 0.148 0.001 0.369
Pb 0.213 0.757 0.171
Pb 0.289 0.782 0.827
Pb 0.790 0.259 0.824
Pb 0.713 0.278 0.187
Au 0.751 0.769 0.008
Au 0.251 0.269 0.007
O 0.645 0.283 0.385
O 0.846 0.192 0.626
O 0.348 0.776 0.627
O 0.144 0.830 0.369
O 0.628 0.666 0.179
O 0.873 0.875 0.838
O 0.372 0.172 0.834
O 0.129 0.368 0.179
K has 6 O at 2.65–2.91 Å; H has 1 O at 0.97 Å; Pb has 3 O at 2.22–2.29 Å; Au has 2 O at 2.02–2.04 Å.
Volume 16.79 Å³/atom. Energy +12.8 meV/atom.
By those neighbours, the K polyhedra share corners and edges with one another and form sheets; no two H share an anion; the Pb polyhedra share corners with one another and form chains; no two Au share an anion. All the bonds between cations and anions together form a three-dimensional network.

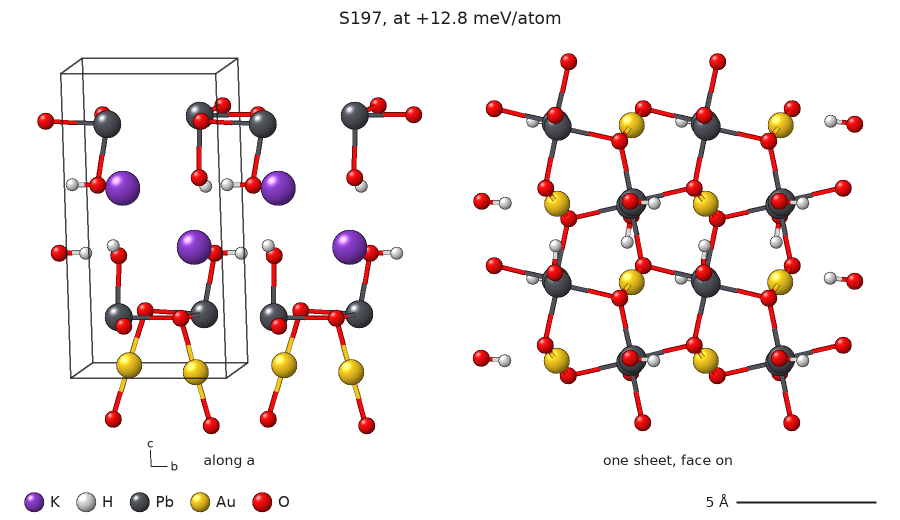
S197, at +12.8 meV/atom, seen along a (left) and as one sheet, face on (right), with its conventional cell outlined. The bonds of K are left out.

S241, with 40 atoms in the cell that was calculated:
P1; a 7.742, b 7.766, c 11.197, α 95.1, β 94.4, γ 93.2
K 0.092 0.060 0.090
K 0.674 0.151 0.912
K 0.566 0.530 0.088
K 0.195 0.665 0.904
H 0.563 0.775 0.828
H 0.328 0.290 0.898
H 0.436 0.871 0.085
H 0.478 0.167 0.176
H 0.814 0.545 0.885
H 0.869 0.841 0.929
H 0.903 0.377 0.068
H 0.925 0.697 0.116
Pb 0.396 0.370 0.680
Pb 0.385 0.878 0.649
Pb 0.360 0.351 0.348
Pb 0.362 0.832 0.314
Pb 0.902 0.882 0.684
Pb 0.888 0.393 0.682
Pb 0.849 0.846 0.324
Pb 0.865 0.337 0.312
Au 0.628 0.114 0.495
Au 0.121 0.111 0.497
Au 0.118 0.609 0.493
Au 0.631 0.618 0.502
O 0.410 0.380 0.880
O 0.475 0.857 0.841
O 0.347 0.798 0.114
O 0.392 0.249 0.159
O 0.523 0.603 0.329
O 0.614 0.002 0.322
O 0.637 0.223 0.668
O 0.234 0.117 0.668
O 0.945 0.908 0.883
O 0.890 0.451 0.882
O 0.844 0.295 0.113
O 0.842 0.785 0.123
O 0.013 0.100 0.325
O 0.119 0.498 0.322
O 0.130 0.719 0.666
O 0.735 0.628 0.675
K has 6 O at 2.65–2.93 Å; H has 1 O at 0.96–0.97 Å; Pb has 3 O at 2.21–2.30 Å; Au has 2 O at 2.03–2.05 Å.
Volume 16.68 Å³/atom. Energy +13.7 meV/atom.
By those neighbours, the K polyhedra share corners and edges with one another and form sheets; no two H share an anion; the Pb polyhedra share corners with one another and form chains; no two Au share an anion. All the bonds between cations and anions together form a three-dimensional network.

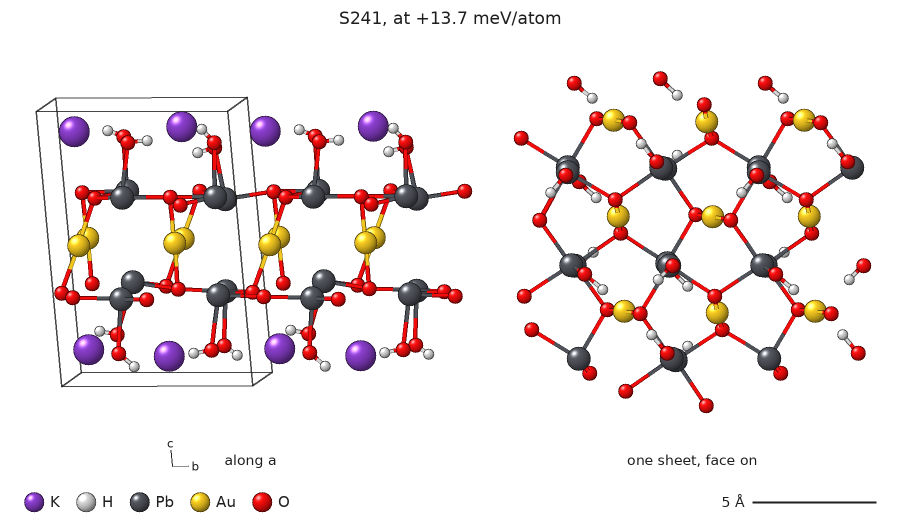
S241, at +13.7 meV/atom, seen along a (left) and as one sheet, face on (right), with its conventional cell outlined. The bonds of K are left out.

The lowest state's formation energy from the elements is -1.021 eV per atom. It lies at +86.5 meV/atom against the lowest mixture of the competing phases that were tried. At 0 K in this potential, KH2Pb2AuO4 is unstable against decomposition into PbO, KPbO2, K2H6PbO6 and Au. In this potential, at 100 K KH2Pb2AuO4 is unstable, and would split into Au, K2H6PbO6, KPbO2 and PbO; at 200, 300 and 450 K it is unstable, and would split into Au, K2H6PbO6, K2Pb4O7, KH3O2 and PbO; at 600, 750 and 900 K it is unstable, and would split into Au, KPbO2, PbO and H2O gas.
